# Bound pairs of defects: Zn3Ag2As2O9, polymorph S1

The nominal charges in Zn3Ag2As2O9 are Zn +2, Ag +1, As +5 and O -2.

Defects of opposite charge attract, and two antisites that undo each other can sit side by side. So the cheapest neutral exchanges or pairs of vacancies were put in one cell and relaxed, the first on its chosen site and the second on the nearest site of its kind. A vacancy near its own interstitial wasn't tried. Such a pair may heal, but where it doesn't it can be much cheaper than the two apart. Such a cell is neutral, but its dipole still meets its images. That is taken away as for two point charges, of the size that the two have when apart, in the static permittivity, and half of it joins the error bar, taken at their nominal charges if those are larger.

The supercell of 80 atoms, the settings of VASP's r²SCAN+rVV10, the formation energy and the crystal's chemical potentials are those of the native point defects. There the perfect cell's energy was −845.4959 eV, and HSE06's band edges gave E_v = 1.576 eV and a gap of 2.50 eV.

## The Ag-on-Zn antisite with the Zn-on-Ag antisite

The two sites are 3.21 Å apart in the perfect crystal. VASP printed this energy after each step of the relaxation, in eV, and then these last iterations.

```
   1 F= -.84052106E+03 E0= -.84052106E+03  d E =-.211606E-09
   1 F= -.84276743E+03 E0= -.84276743E+03  d E =-.842767E+03
   2 F= -.84346983E+03 E0= -.84346983E+03  d E =-.843470E+03
   3 F= -.84351776E+03 E0= -.84351776E+03  d E =-.843518E+03
   4 F= -.84370033E+03 E0= -.84370033E+03  d E =-.843700E+03
   5 F= -.84370501E+03 E0= -.84370501E+03  d E =-.843705E+03
   6 F= -.84382293E+03 E0= -.84382293E+03  d E =-.843823E+03
   7 F= -.84384158E+03 E0= -.84384158E+03  d E =-.843842E+03
   8 F= -.84389834E+03 E0= -.84389834E+03  d E =-.843898E+03
   9 F= -.84390506E+03 E0= -.84390506E+03  d E =-.843905E+03
  10 F= -.84392607E+03 E0= -.84392607E+03  d E =-.843926E+03
  11 F= -.84392551E+03 E0= -.84392551E+03  d E =-.843926E+03
  12 F= -.84393472E+03 E0= -.84393472E+03  d E =-.843935E+03
  13 F= -.84393377E+03 E0= -.84393377E+03  d E =-.843934E+03
  14 F= -.84393905E+03 E0= -.84393905E+03  d E =-.843939E+03
  15 F= -.84393874E+03 E0= -.84393874E+03  d E =-.843939E+03
  16 F= -.84394103E+03 E0= -.84394103E+03  d E =-.843941E+03
  17 F= -.84394160E+03 E0= -.84394160E+03  d E =-.843942E+03
  18 F= -.84394238E+03 E0= -.84394238E+03  d E =-.843942E+03
   1 F= -.84394307E+03 E0= -.84394307E+03  d E =-.159171E-11
   1 F= -.84384312E+03 E0= -.84384312E+03  d E =-.328487E-23
   1 F= -.84394180E+03 E0= -.84394180E+03  d E =-.751141E-12

       N       E                     dE             d eps       ncg     rms          rms(c)
...
DAV:   9    -0.843951757761E+03   -0.95101E-02   -0.13250E-01   920   0.105E+00    0.795E-01
DAV:  10    -0.843944586229E+03    0.71715E-02   -0.51247E-02   904   0.746E-01    0.500E-01
DAV:  11    -0.843942399055E+03    0.21872E-02   -0.17199E-02   920   0.508E-01    0.249E-01
DAV:  12    -0.843941756168E+03    0.64289E-03   -0.77744E-03   912   0.273E-01    0.116E-01
DAV:  13    -0.843941864607E+03   -0.10844E-03   -0.23267E-03   896   0.218E-01    0.104E-01
DAV:  14    -0.843941802877E+03    0.61729E-04   -0.67241E-04   480   0.928E-02
   1 F= -.84394180E+03 E0= -.84394180E+03  d E =-.751141E-12

  free  energy   TOTEN  =      -843.94180288 eV
  energy  without entropy=     -843.94180288  energy(sigma->0) =     -843.94180288
```

With the other k-point the same atoms gave this.

```
   1 F= -.84391371E+03 E0= -.84391371E+03  d E =-.470984E-14
```

Among the native defects, the two relaxed states gave these values.

| State | E_defect − E_perfect (eV) | Far atoms' constant (V) | E_corr (eV) | E_f against the pure elements, at E_F = 0 (eV) |
|---|---|---|---|---|
| Ag-on-Zn antisite at −1 | −5.766 | −0.134 | 0.058 | 5.19 |
| Zn-on-Ag antisite at +1 | 7.301 | 0.113 | 0.079 | −3.52 |

The pair's cell lies −843.9418 − (−845.4959) = 1.554 eV from the perfect one, and its largest force ended at 0.082 eV/Å. The relaxation and the second sampling of k took 29 min of wall time on 16 CPU cores. Far apart the two are cheapest at charges −1 and +1, where they cost (−5.766) + (0.058) + (7.301) + (0.079) = 1.671 eV, counting each one's difference and its correction. Two such point charges attract by 0.441 eV among their images and by 0.414 eV alone, so +0.027 eV is added to the pair's cell. Their binding energy is 1.671 − (1.581) = 0.09 ± 0.09 eV, where a positive value means that they attract. The error bar covers the k-points, the corrections and the three relaxations, and leaves out strain between images and the functional. An exchange adds and removes nothing, so the pair costs 1.58 eV under any conditions.

At the undoped crystal's Fermi level at 600 K a lone defect can take another charge. In their lowest charges there, the two cost 1.25 eV when O-rich and 1.66 eV when O-poor, so against those the neutral pair is bound by −0.33 and 0.08 eV. A charged pair wasn't tried, and could bind more.

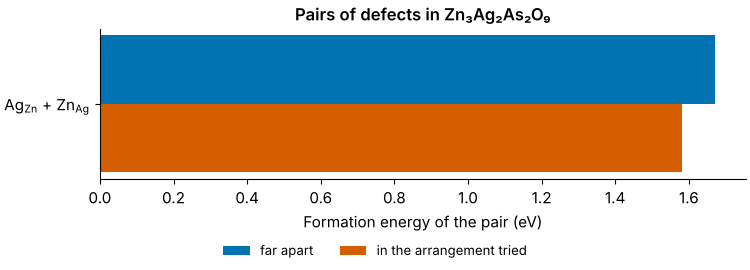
Each neutral pair's formation energy with its two defects far apart, and with the second on the nearest site of its kind to the first one's chosen site, which needn't be the closest pair in the crystal. The difference is their binding energy. A subscript is the site.

One arrangement of each pair was tried: the first defect on its chosen site, and the second on the nearest to that, which needn't be its own best. Another may bind more strongly.
